# Inelastic neutron scattering: Tl4Bi3Sb13, polymorph F2

Tl4Bi3Sb13 is treated as an alloy, with no charges.

The phonons here are calculated in the learned interatomic potential that was used for the structure search.

A neutron that creates a phonon loses that phonon's energy, so the scattering at each momentum transfer Q maps the spectrum. For one mode of angular frequency ω and eigenvector e, the strength is |Σ b·exp(−Q·U·Q/2)·(Q·e)/√m|²·(n + 1)·ħ/(2ω). Σ runs over the primitive cell's N atoms, b is the natural element's coherent scattering length in pymatgen's table, U the atom's mean square displacement, m its mass and n the mode's occupation. The dynamical matrix is taken at Q with the atoms' positions in its phases, so e already holds the phase factor through which the atoms interfere. S(Q, E) is the sum of the strengths in an energy bin, averaged over the directions of Q, and divided by N and by the bin's width. Modes under 0.1 THz are left out.

Polymorph F2 is an ensemble of orderings. This covers ordering F2-184 (Cm, 60 atoms) and ordering F2-48 (Cm, 60 atoms), which stand for 58% and 41% of its weight at 300 K, each for itself and for any uncalculated orderings that are assigned to it.

## Ordering F2-184

The phonons are the learned potential's, from a supercell of 1200 atoms. In each of 40 shells of Q, 0.25 1/Å thick, 100 vectors were drawn at random. The table gives S(Q, E) in thousandths of fm² per meV and atom, averaged over ranges of Q in 1/Å. Empty rows are skipped. Below the optical modes the scattering comes from few of the vectors, and is the least sure. Warming fills the low modes, but its thermal factor also weakens every one-phonon line, so the warm spectrum can lie under the cold one at high energies.

| Energy (meV) | 20 K, Q 0 to 2 | 20 K, Q 2 to 4 | 20 K, Q 4 to 6 | 20 K, Q 6 to 8 | 20 K, Q 8 to 10 | 300 K, Q 2 to 10 |
| --- | --- | --- | --- | --- | --- | --- |
| 0.0 to 0.5 | 1.7 | 29.4 | 103.0 | 195.9 | 225.1 | 222.0 |
| 0.5 to 1.1 | 8.8 | 153.7 | 425.6 | 666.0 | 983.8 | 1002.8 |
| 1.1 to 1.6 | 7.1 | 161.9 | 403.7 | 693.9 | 953.2 | 1117.5 |
| 1.6 to 2.1 | 10.6 | 145.4 | 369.3 | 678.4 | 984.5 | 979.0 |
| 2.1 to 2.7 | 8.1 | 109.4 | 284.3 | 511.3 | 691.1 | 702.7 |
| 2.7 to 3.2 | 9.2 | 103.5 | 270.5 | 465.9 | 694.0 | 665.0 |
| 3.2 to 3.7 | 9.7 | 89.8 | 237.5 | 444.0 | 596.8 | 602.9 |
| 3.7 to 4.2 | 8.9 | 86.3 | 213.6 | 390.6 | 597.7 | 561.4 |
| 4.2 to 4.8 | 8.6 | 79.3 | 214.4 | 406.9 | 550.3 | 567.1 |
| 4.8 to 5.3 | 8.8 | 92.4 | 230.1 | 443.8 | 659.4 | 661.0 |
| 5.3 to 5.8 | 8.8 | 91.8 | 235.9 | 433.6 | 687.7 | 655.7 |
| 5.8 to 6.4 | 8.4 | 83.6 | 207.9 | 396.6 | 611.7 | 575.3 |
| 6.4 to 6.9 | 7.0 | 69.8 | 174.4 | 338.0 | 507.7 | 462.1 |
| 6.9 to 7.4 | 7.2 | 68.2 | 168.8 | 318.9 | 480.4 | 427.3 |
| 7.4 to 8.0 | 7.3 | 62.7 | 158.7 | 282.9 | 438.9 | 366.0 |
| 8.0 to 8.5 | 6.8 | 50.2 | 130.6 | 230.5 | 348.6 | 290.1 |
| 8.5 to 9.0 | 7.1 | 49.7 | 123.8 | 229.1 | 347.5 | 244.1 |
| 9.0 to 9.5 | 7.0 | 45.4 | 122.1 | 225.0 | 325.2 | 236.6 |
| 9.5 to 10.1 | 5.9 | 41.1 | 99.3 | 183.8 | 272.5 | 202.8 |
| 10.1 to 10.6 | 5.3 | 33.3 | 90.4 | 154.6 | 223.8 | 155.1 |
| 10.6 to 11.1 | 4.0 | 22.4 | 58.9 | 102.2 | 159.1 | 101.0 |
| 11.1 to 11.7 | 1.9 | 10.9 | 29.9 | 51.5 | 76.3 | 47.0 |
| 11.7 to 12.2 | 2.2 | 10.8 | 28.1 | 49.0 | 72.3 | 23.6 |
| 12.2 to 12.7 | 2.3 | 10.9 | 28.2 | 48.7 | 72.7 | 27.3 |
| 12.7 to 13.3 | 1.5 | 7.5 | 21.2 | 35.8 | 56.6 | 29.1 |
| 13.3 to 13.8 | 2.3 | 9.7 | 26.6 | 47.3 | 74.6 | 42.7 |
| 13.8 to 14.3 | 1.5 | 7.1 | 19.4 | 34.5 | 56.7 | 31.2 |
| 14.3 to 14.8 | 2.5 | 12.6 | 34.8 | 68.3 | 95.2 | 60.6 |
| 14.8 to 15.4 | 3.6 | 15.9 | 45.1 | 82.3 | 127.2 | 79.3 |
| 15.4 to 15.9 | 3.7 | 16.9 | 45.0 | 80.2 | 132.4 | 79.2 |
| 15.9 to 16.4 | 5.1 | 22.2 | 62.7 | 108.9 | 187.9 | 109.0 |
| 16.4 to 17.0 | 5.9 | 26.7 | 71.1 | 129.9 | 224.5 | 126.7 |
| 17.0 to 17.5 | 4.9 | 24.8 | 64.7 | 119.1 | 190.8 | 110.5 |
| 17.5 to 18.0 | 4.9 | 23.1 | 65.2 | 121.1 | 174.0 | 106.3 |
| 18.0 to 18.6 | 2.5 | 16.2 | 38.7 | 70.0 | 102.5 | 61.8 |
| 18.6 to 19.1 | 2.1 | 12.4 | 30.7 | 54.5 | 82.0 | 47.8 |
| 19.1 to 19.6 | 0.7 | 4.9 | 15.3 | 30.2 | 44.5 | 24.3 |
| 19.6 to 20.1 | 0.2 | 1.9 | 5.4 | 8.3 | 15.7 | 7.7 |
| 20.1 to 20.7 | 0.1 | 0.5 | 1.4 | 5.4 | 6.5 | 3.3 |

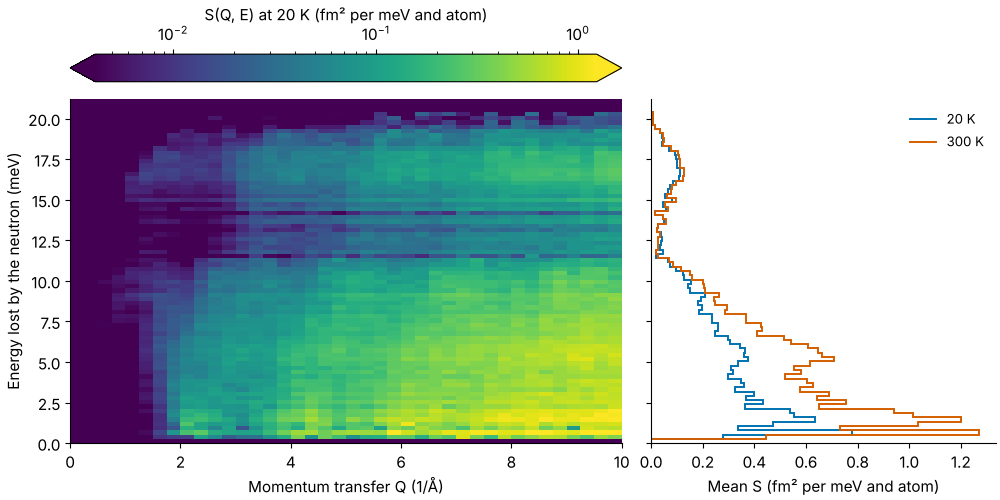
The coherent one-phonon scattering by a powder of ordering F2-184 at 20 K (left, on a logarithmic scale), and its mean over Q from 2 to 10 1/Å at two temperatures (right). The speckle comes from sampling 100 vectors in each shell of Q.

These are the peaks of the mean spectrum at 20 K. A peak is a bin, 0.27 meV wide, that stands over three combined standard errors above the dip between it and any higher one. The search starts after the first bin that lies wholly above 0.1 THz, and at most the ten highest are listed. The spectrum is highest at 0.7 meV, with S = 0.7769 ±0.0311, but that bin doesn't pass this test, so the table omits it.

| Energy (meV) | THz | S (fm² per meV and atom) | Standard error of S over ten batches of directions |
| --- | --- | --- | --- |
| 1.5 | 0.35 | 0.6348 | ±0.0129 |
| 2.5 | 0.61 | 0.4341 | ±0.0110 |
| 3.6 | 0.87 | 0.3585 | ±0.0067 |
| 5.2 | 1.25 | 0.3768 | ±0.0080 |
| 9.1 | 2.21 | 0.2097 | ±0.0043 |
| 11.8 | 2.85 | 0.0442 | ±0.0010 |
| 13.7 | 3.30 | 0.0519 | ±0.0012 |
| 14.4 | 3.49 | 0.0587 | ±0.0017 |
| 15.0 | 3.62 | 0.0821 | ±0.0017 |
| 16.6 | 4.01 | 0.1131 | ±0.0025 |

## Ordering F2-48

The phonons are the learned potential's, from a supercell of 1200 atoms. In each of 40 shells of Q, 0.25 1/Å thick, 100 vectors were drawn at random. The table gives S(Q, E) in thousandths of fm² per meV and atom, averaged over ranges of Q in 1/Å. Empty rows are skipped. Below the optical modes the scattering comes from few of the vectors, and is the least sure. Warming fills the low modes, but its thermal factor also weakens every one-phonon line, so the warm spectrum can lie under the cold one at high energies.

| Energy (meV) | 20 K, Q 0 to 2 | 20 K, Q 2 to 4 | 20 K, Q 4 to 6 | 20 K, Q 6 to 8 | 20 K, Q 8 to 10 | 300 K, Q 2 to 10 |
| --- | --- | --- | --- | --- | --- | --- |
| 0.0 to 0.5 | 0.5 | 10.8 | 41.3 | 38.1 | 74.8 | 105.5 |
| 0.5 to 1.1 | 3.8 | 96.5 | 231.5 | 399.0 | 511.0 | 706.9 |
| 1.1 to 1.6 | 9.5 | 214.8 | 536.9 | 930.2 | 1344.0 | 1461.2 |
| 1.6 to 2.2 | 10.4 | 126.8 | 362.3 | 622.5 | 877.9 | 954.1 |
| 2.2 to 2.7 | 10.4 | 118.2 | 304.6 | 540.3 | 766.6 | 808.5 |
| 2.7 to 3.2 | 8.6 | 96.8 | 265.3 | 443.6 | 663.5 | 687.7 |
| 3.2 to 3.8 | 8.7 | 87.2 | 224.6 | 408.8 | 572.4 | 585.2 |
| 3.8 to 4.3 | 8.5 | 77.8 | 211.9 | 406.5 | 574.2 | 566.9 |
| 4.3 to 4.8 | 9.9 | 88.6 | 225.0 | 412.6 | 612.7 | 586.6 |
| 4.8 to 5.4 | 10.0 | 95.3 | 236.7 | 457.9 | 699.2 | 656.2 |
| 5.4 to 5.9 | 9.0 | 88.4 | 225.2 | 429.6 | 652.0 | 619.3 |
| 5.9 to 6.5 | 8.3 | 84.5 | 205.8 | 404.2 | 600.5 | 570.4 |
| 6.5 to 7.0 | 7.9 | 74.2 | 189.2 | 341.6 | 529.2 | 471.8 |
| 7.0 to 7.5 | 7.3 | 67.4 | 172.9 | 328.7 | 492.6 | 426.5 |
| 7.5 to 8.1 | 7.3 | 59.1 | 147.7 | 256.5 | 407.6 | 339.2 |
| 8.1 to 8.6 | 7.9 | 57.0 | 145.0 | 261.7 | 396.8 | 305.8 |
| 8.6 to 9.2 | 7.0 | 48.1 | 123.0 | 237.2 | 345.6 | 251.0 |
| 9.2 to 9.7 | 7.9 | 49.6 | 132.2 | 244.3 | 348.9 | 242.8 |
| 9.7 to 10.2 | 5.6 | 38.8 | 95.0 | 175.8 | 268.4 | 197.2 |
| 10.2 to 10.8 | 4.2 | 27.6 | 70.4 | 128.2 | 188.3 | 137.9 |
| 10.8 to 11.3 | 3.3 | 19.2 | 50.7 | 90.1 | 139.8 | 88.9 |
| 11.3 to 11.9 | 2.3 | 13.5 | 36.2 | 59.5 | 97.4 | 53.0 |
| 11.9 to 12.4 | 0.2 | 1.1 | 2.7 | 3.8 | 5.9 | 1.9 |
| 12.4 to 12.9 | 0.4 | 1.6 | 4.1 | 7.1 | 11.9 | 3.1 |
| 12.9 to 13.5 | 1.9 | 8.8 | 23.8 | 41.4 | 61.7 | 27.4 |
| 13.5 to 14.0 | 0.9 | 3.6 | 10.6 | 17.8 | 29.2 | 17.1 |
| 14.0 to 14.5 | 1.8 | 8.6 | 24.5 | 41.5 | 61.9 | 40.6 |
| 14.5 to 15.1 | 2.8 | 13.1 | 37.3 | 68.8 | 108.3 | 67.4 |
| 15.1 to 15.6 | 3.4 | 14.9 | 41.5 | 76.0 | 118.3 | 73.9 |
| 15.6 to 16.2 | 5.1 | 22.4 | 63.2 | 110.4 | 181.0 | 108.7 |
| 16.2 to 16.7 | 6.0 | 26.5 | 70.7 | 128.8 | 222.1 | 128.4 |
| 16.7 to 17.2 | 5.3 | 25.2 | 65.9 | 125.3 | 209.4 | 119.2 |
| 17.2 to 17.8 | 5.6 | 28.0 | 74.8 | 135.3 | 208.5 | 125.2 |
| 17.8 to 18.3 | 3.5 | 18.5 | 50.9 | 92.0 | 127.3 | 80.5 |
| 18.3 to 18.9 | 2.3 | 14.5 | 34.7 | 64.0 | 99.5 | 56.7 |
| 18.9 to 19.4 | 1.4 | 8.2 | 22.6 | 41.0 | 59.0 | 34.5 |
| 19.4 to 19.9 | 0.4 | 3.3 | 9.3 | 18.9 | 28.9 | 15.5 |
| 19.9 to 20.5 | 0.1 | 1.0 | 3.0 | 5.4 | 9.6 | 4.8 |
| 20.5 to 21.0 | 0.0 | 0.2 | 0.6 | 2.5 | 3.2 | 1.6 |

These are the peaks of the mean spectrum at 20 K. A peak is a bin, 0.27 meV wide, that stands over three combined standard errors above the dip between it and any higher one. The search starts after the first bin that lies wholly above 0.1 THz, and at most the ten highest are listed.

| Energy (meV) | THz | S (fm² per meV and atom) | Standard error of S over ten batches of directions |
| --- | --- | --- | --- |
| 1.2 | 0.29 | 0.7692 | ±0.0306 |
| 3.9 | 0.94 | 0.3408 | ±0.0085 |
| 5.3 | 1.27 | 0.3817 | ±0.0072 |
| 8.5 | 2.05 | 0.2230 | ±0.0031 |
| 9.6 | 2.31 | 0.1940 | ±0.0042 |
| 13.3 | 3.22 | 0.0408 | ±0.0009 |
| 14.4 | 3.49 | 0.0467 | ±0.0009 |
| 15.0 | 3.62 | 0.0789 | ±0.0016 |
| 16.6 | 4.01 | 0.1146 | ±0.0031 |
| 17.1 | 4.14 | 0.1136 | ±0.0022 |

## Limits

As a test, six supercells were drawn from the harmonic phonons' own distribution of displacements, with zero-point motion. This is the rms force that the harmonic constants miss in them, as a share of the whole, at the first of 100, 300 and 600 K where it passes 40%. The test's supercell is smaller than the phonons', and has harmonic constants of its own. A large share need not shift an element's mean frequency much.

| T (K) | All atoms of ordering F2-184 | Sb | Tl | Bi |
| --- | --- | --- | --- | --- |
| 300 | 30% | 28% | 42% | 33% |
| 600 | 45% | 39% | 61% | 52% |

| T (K) | All atoms of ordering F2-48 | Sb | Tl | Bi |
| --- | --- | --- | --- | --- |
| 300 | 30% | 26% | 45% | 35% |
| 600 | 48% | 38% | 63% | 64% |

The bars cover the sampling alone. Incoherent scattering, absorption, scattering by several phonons and the modes' widths are left out, as is which Q and E an instrument can reach. For these phonons DFT's structure of ordering F2-48 was relaxed afresh in the learned potential, which changed it by −4.2% in volume and up to 0.33 Å in an atom's place. The phonons are those of the result, which can differ from the search's structure too. With the force constants interpolated between the supercell's own wave vectors, ordering F2-48 has imaginary modes down to 0.21i THz, which are left out of any sum that meets them. At q = (0, 4/9, 0) in the conventional cell's reciprocal axes, interpolation gives 0.21i THz, and a supercell that holds that wave vector gives 0.21i THz. So the potential has a weak instability there, and values that hang on the lowest modes are unsure. In ordering F2-184 45% of the rms force at 600 K isn't harmonic, so its values at that temperature and above are rough. For Tl in ordering F2-184 42% of the rms force isn't harmonic at 300 K, so that element's motion is rough from there. In ordering F2-48 48% of the rms force at 600 K isn't harmonic, so its values at that temperature and above are rough. For Tl in ordering F2-48 45% of the rms force isn't harmonic at 300 K, so that element's motion is rough from there.
